# The vibrations of Na13Li5Cu4Ag2Cl24

The nominal charges in Na13Li5Cu4Ag2Cl24 are Na +1, Li +1, Cu +1, Ag +1 and Cl -1. These are the harmonic vibrations of its low states, in a learned interatomic potential.

## S1, at 0.0 meV/atom

Harmonic phonons, in a supercell of 96 atoms: the mean frequency is 4.54 THz and the highest 10.53 THz.
At the few wave vectors tested for instability, no mode lies below 0.3i THz.
The zero-point energy is 28.2 meV/atom. The vibrational free energy is -33.7 meV/atom at 300 K and -362.2 at 900 K, with entropies of 4.46 and 7.69 k per atom.

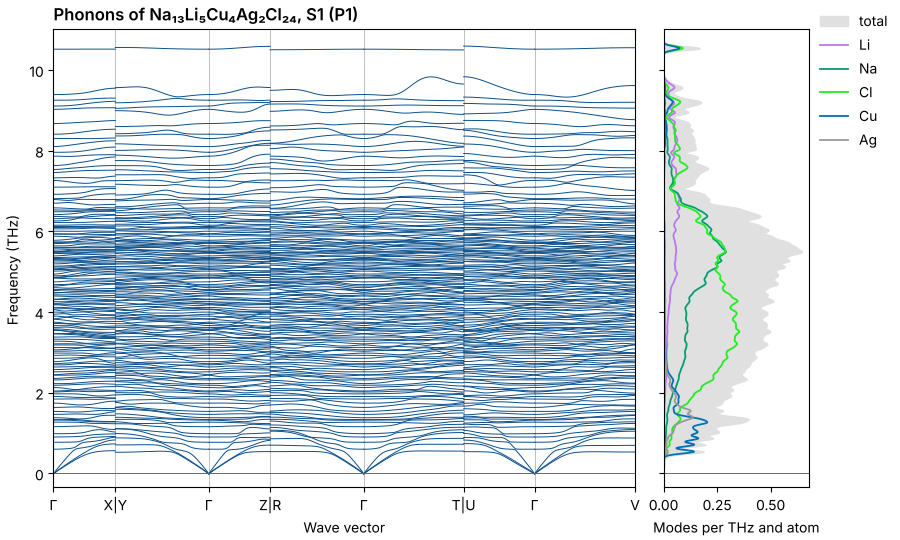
The phonon dispersion of S1, the lowest state, and its density of states by element, from finite displacements in a supercell of 768 atoms in the learned potential, with no splitting of longitudinal and transverse optical modes at Γ. No branch is imaginary. The top tenth of the frequency range, which ends near 10.6 THz, is 42% Cl, 30% Cu and 24% Li by kinetic energy, and the lowest 15% of the modes are 40% Cu, 29% Cl and 21% Ag.

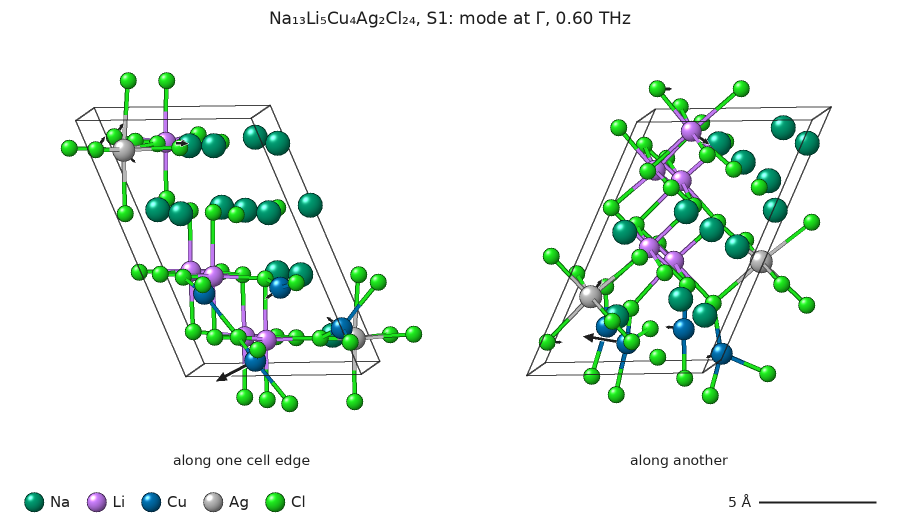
The lowest optical mode at Γ, in S1: 0.60 THz (20 cm⁻¹). By kinetic energy it is 76% Cu and 13% Ag. The arrows give the atoms' displacements, much enlarged and seen along two edges of the cell. Those under 15% of the largest are left out.

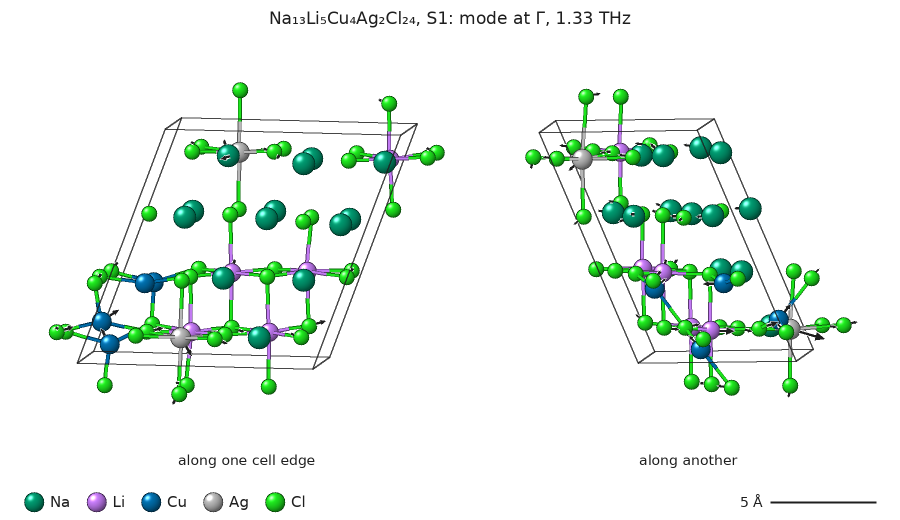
The mode at Γ in which Ag carries most of the motion, in S1: 1.33 THz (45 cm⁻¹). By kinetic energy it is 57% Ag, 22% Cl and 16% Cu. The arrows give the atoms' displacements, much enlarged and seen along two edges of the cell. Those under 15% of the largest are left out.

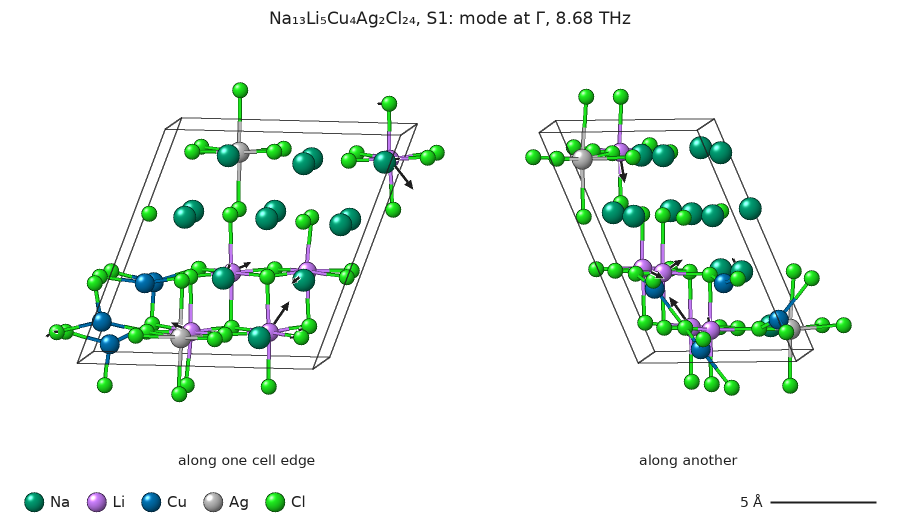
The mode at Γ in which Li carries most of the motion, in S1: 8.68 THz (289 cm⁻¹). By kinetic energy it is 64% Li, 20% Cl and 15% Na. The arrows give the atoms' displacements, much enlarged and seen along two edges of the cell. Those under 15% of the largest are left out.

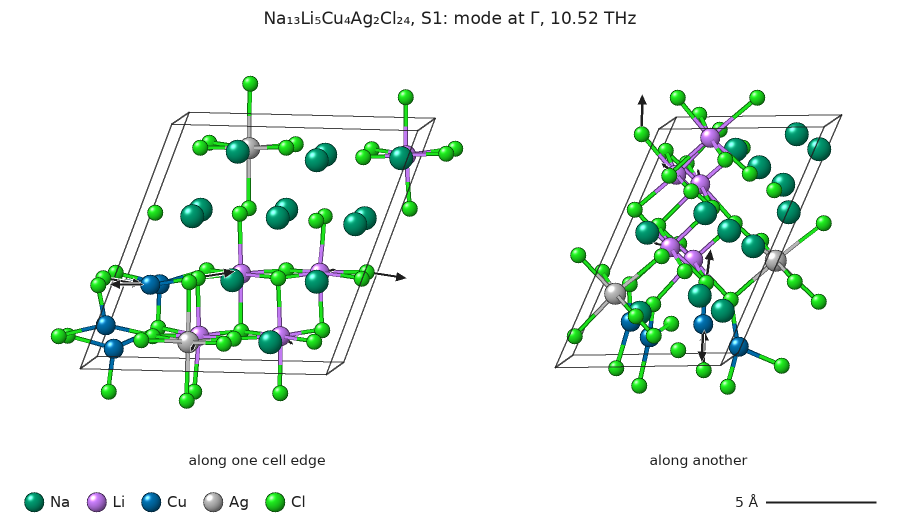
The highest mode at Γ, in S1: 10.52 THz (351 cm⁻¹). By kinetic energy it is 54% Cl and 45% Cu. The arrows give the atoms' displacements, much enlarged and seen along two edges of the cell. Those under 15% of the largest are left out.

## S52, at +1.1 meV/atom

Harmonic phonons, in a supercell of 96 atoms: the mean frequency is 4.57 THz and the highest 10.68 THz.
At the few wave vectors tested for instability, no mode lies below 0.3i THz.
The zero-point energy is 28.4 meV/atom. The vibrational free energy is -32.3 meV/atom at 300 K and -358.1 at 900 K, with entropies of 4.41 and 7.64 k per atom.

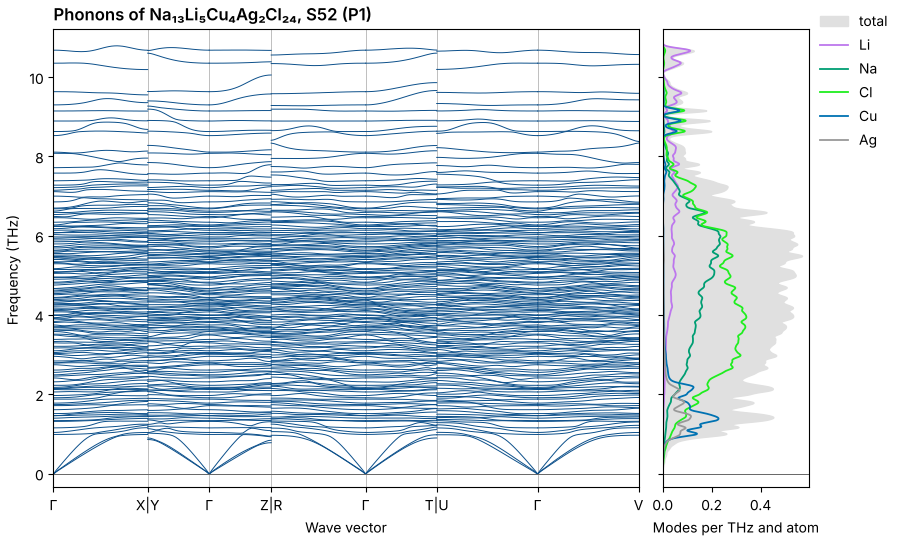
The phonon dispersion of S52, at +1.1 meV/atom, and its density of states by element, from finite displacements in a supercell of 768 atoms in the learned potential, with no splitting of longitudinal and transverse optical modes at Γ. No branch is imaginary. The top tenth of the frequency range, which ends near 10.8 THz, is 86% Li by kinetic energy, and the lowest 15% of the modes are 39% Cu, 30% Cl and 22% Ag.
